# The search for the structures of KLuBr4

The nominal charges in KLuBr4 are K +1, Lu +3 and Br -1. A search relaxed 31549 starts, in cells of up to 54 atoms, and found 2211 distinct states, numbered from the lowest. These energies come from a learned interatomic potential, not from DFT, and are for static structures at zero pressure. They are in meV per atom above the lowest state. A structure is given by its space group, its conventional cell in Å and degrees, and one atom of each site, with its Wyckoff position and fractional coordinates. Wave vectors and meshes refer to the primitive cell that was calculated, which isn't always the one printed. An atom's neighbours are those within 1.2 times the distance of its nearest, with each distance scaled by the two atoms' covalent radii, and any within the sum of those radii.

## The course of the search

Of the states, 6 lie within 5 meV/atom of the lowest, 19 within 10, 370 within 25, 1445 within 50 and 2174 within 100. After the first search, 3 more lineages each began from starts of their own, and then all were merged. Before the merger the first search ended at +0.1 meV/atom, and the others at +0.1, +0.1 and +0.1. No start reached the lowest state directly: it came from changing or reordering another. Within 50 meV/atom of it, starts reached 1445 states, 936 of them only once and 171 twice. By the Chao1 estimate about 2544 more in that range were missed.

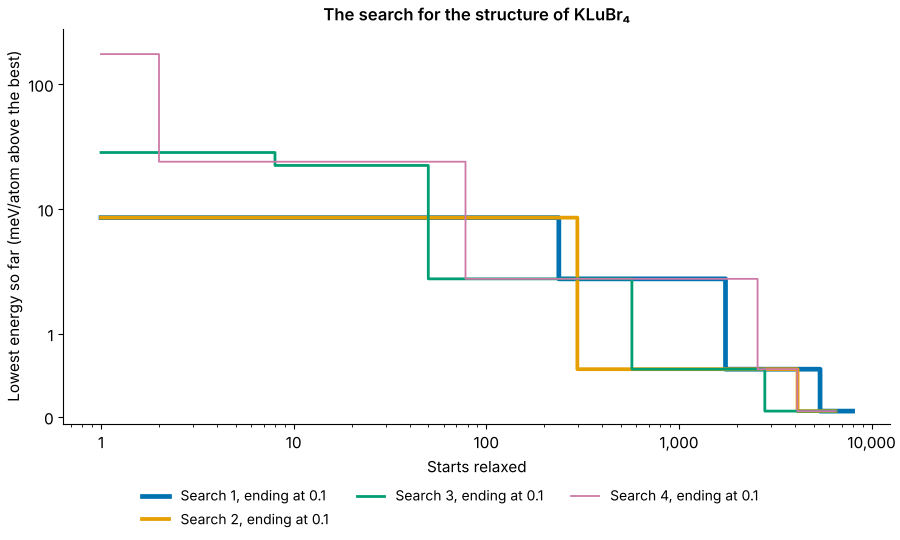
The lowest energy against the number of starts in 4 independent searches, which ended at 0.1, 0.1, 0.1 and 0.1 meV/atom above the lowest state. They were then merged, and 3,960 more starts, not shown, lowered it by 0.1 meV/atom. The energy axis is linear up to 1 meV/atom and logarithmic above.

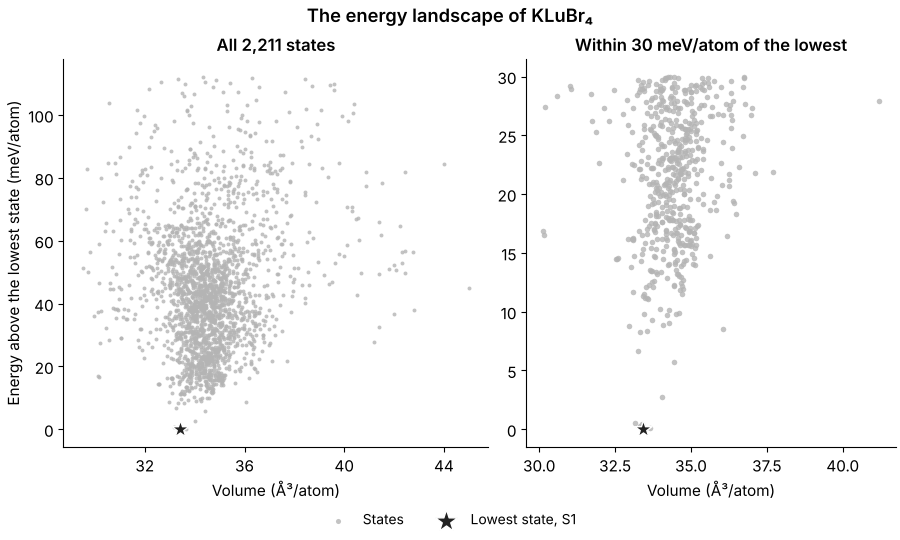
The energy and volume of the 2,211 states that the search relaxed fully, of which 541 lie within 30 meV/atom of the lowest. The lowest, S1, has space group P-1 and 33.40 Å³/atom. Only the lower starts were followed to the end, so high states are under-counted.

## The low-lying structures

S1, with 36 atoms in the cell that was calculated:
P-1; a 6.721, b 12.956, c 14.302, α 78.4, β 83.4, γ 81.8
K 2i 0.961 0.539 0.669
K 2i 0.224 0.138 0.994
K 2i 0.621 0.192 0.333
Lu 2i 0.257 0.556 0.922
Lu 2i 0.678 0.113 0.746
Lu 2i 0.183 0.223 0.589
Br 2i 0.452 0.361 0.009
Br 2i 0.775 0.122 0.919
Br 2i 0.810 0.307 0.656
Br 2i 0.966 0.434 0.899
Br 2i 0.054 0.740 0.851
Br 2i 0.442 0.546 0.748
Br 2i 0.529 0.931 0.817
Br 2i 0.312 0.235 0.767
Br 2i 0.048 0.029 0.678
Br 2i 0.899 0.795 0.584
Br 2i 0.289 0.415 0.524
Br 2i 0.554 0.105 0.566
K has 7 Br at 3.25–3.72 Å; Lu has 6 Br at 2.64–2.83 Å.
Volume 33.40 Å³/atom. Energy 0.0 meV/atom.
By those neighbours, the K polyhedra share corners and edges with one another and form sheets; the Lu polyhedra share edges with one another and form chains. All the bonds between cations and anions together form a three-dimensional network.

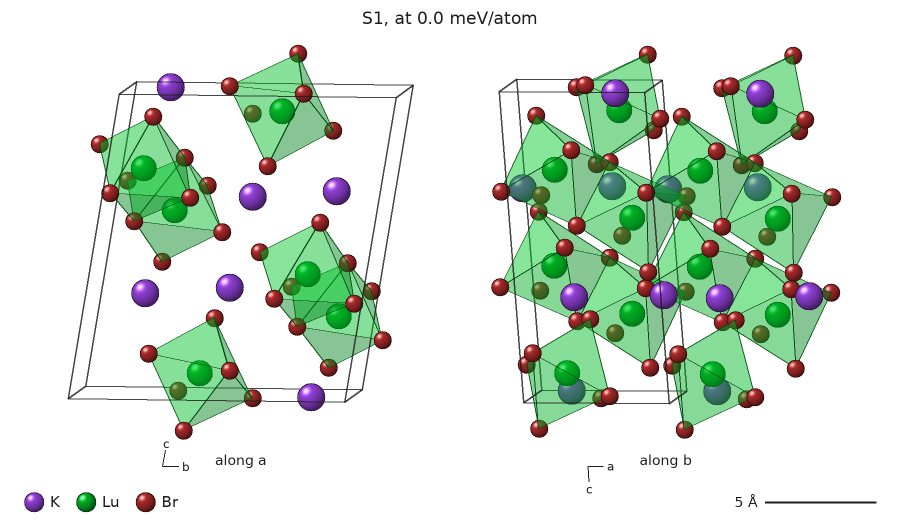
S1, at 0.0 meV/atom, seen along a (left) and along b (right), with its conventional cell outlined. Polyhedra are drawn round Lu, and the bonds of K are left out.

S2, with 24 atoms in the cell that was calculated:
P21/c; a 7.117, b 6.702, c 17.654, α 90.0, β 106.4, γ 90.0
K 4e 0.867 0.872 0.325
Lu 4e 0.399 0.252 0.432
Br 4e 0.241 0.921 0.484
Br 4e 0.045 0.382 0.352
Br 4e 0.612 0.916 0.924
Br 4e 0.557 0.917 0.697
K has 7 Br at 3.25–3.63 Å; Lu has 6 Br at 2.64–2.82 Å.
Volume 33.66 Å³/atom. Energy +0.1 meV/atom.
By those neighbours, the K polyhedra share corners and edges with one another and form sheets; the Lu polyhedra share edges with one another and form chains. All the bonds between cations and anions together form a three-dimensional network.

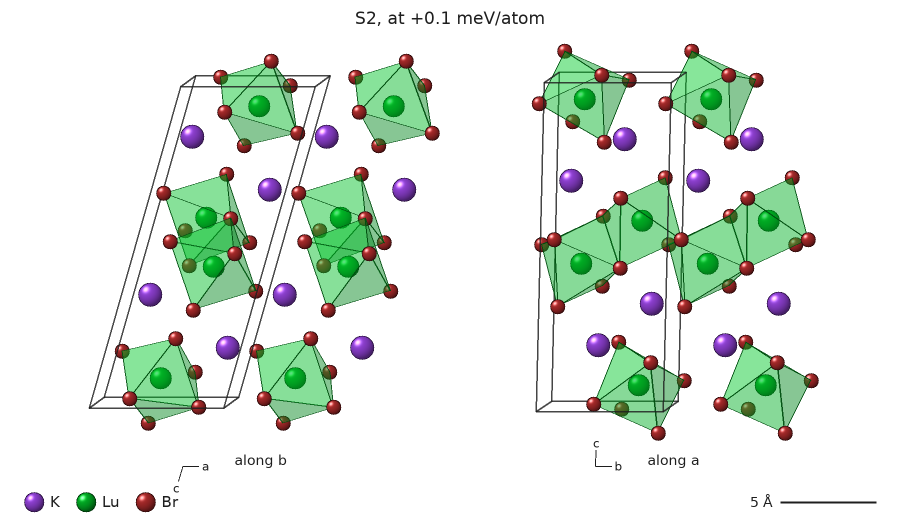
S2, at +0.1 meV/atom, seen along b (left) and along a (right), with its conventional cell outlined. Polyhedra are drawn round Lu, and the bonds of K are left out.

S3, with 48 atoms in the cell that was calculated:
P1; a 6.712, b 13.836, c 17.300, α 95.7, β 90.0, γ 90.0
K 0.749 0.526 0.679
K 0.016 0.776 0.185
K 0.259 0.725 0.821
K 0.518 0.974 0.315
K 0.760 0.027 0.680
K 0.491 0.276 0.185
K 0.249 0.223 0.821
K 0.992 0.474 0.315
Lu 0.372 0.737 0.568
Lu 0.377 0.979 0.066
Lu 0.877 0.771 0.435
Lu 0.637 0.514 0.932
Lu 0.136 0.236 0.567
Lu 0.132 0.479 0.065
Lu 0.631 0.272 0.435
Lu 0.872 0.014 0.933
Br 0.210 0.658 0.426
Br 0.045 0.872 0.018
Br 0.545 0.879 0.482
Br 0.308 0.621 0.981
Br 0.224 0.598 0.648
Br 0.513 0.838 0.147
Br 0.013 0.912 0.353
Br 0.785 0.652 0.852
Br 0.799 0.593 0.074
Br 0.545 0.820 0.695
Br 0.046 0.932 0.806
Br 0.701 0.630 0.520
Br 0.728 0.676 0.308
Br 0.543 0.898 0.926
Br 0.281 0.575 0.193
Br 0.043 0.852 0.575
Br 0.807 0.129 0.519
Br 0.464 0.372 0.018
Br 0.963 0.379 0.482
Br 0.711 0.092 0.075
Br 0.285 0.098 0.647
Br 0.996 0.339 0.147
Br 0.495 0.412 0.353
Br 0.723 0.153 0.853
Br 0.202 0.121 0.982
Br 0.465 0.352 0.574
Br 0.967 0.398 0.926
Br 0.298 0.158 0.425
Br 0.780 0.176 0.307
Br 0.464 0.430 0.805
Br 0.228 0.074 0.193
Br 0.963 0.318 0.695
K has 7 Br at 3.24–3.72 Å; Lu has 6 Br at 2.65–2.83 Å.
Volume 33.31 Å³/atom. Energy +0.3 meV/atom.
By those neighbours, the K polyhedra share corners and edges with one another and form sheets; the Lu polyhedra share edges with one another and form chains. All the bonds between cations and anions together form a three-dimensional network.

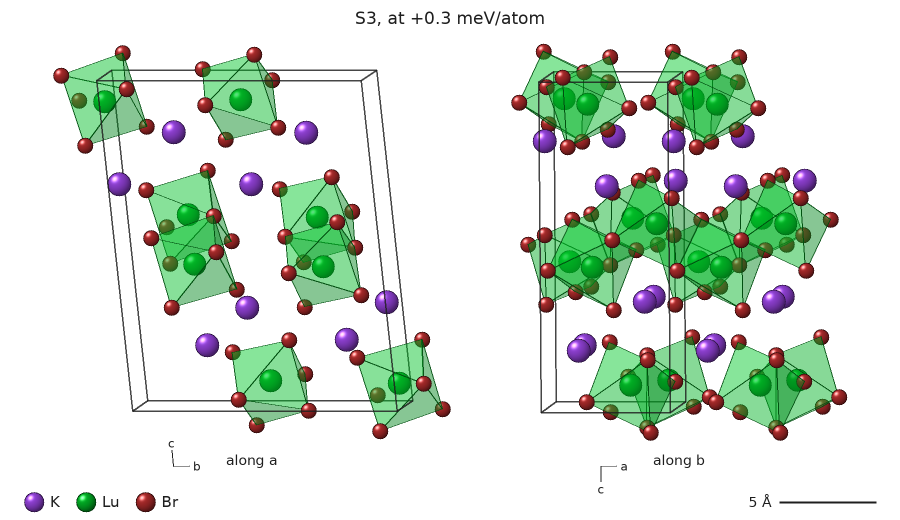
S3, at +0.3 meV/atom, seen along a (left) and along b (right), with its conventional cell outlined. Polyhedra are drawn round Lu, and the bonds of K are left out.

S4, with 48 atoms in the cell that was calculated:
P-1; a 6.709, b 14.318, c 17.222, α 83.8, β 89.0, γ 77.0
K 2i 0.637 0.479 0.678
K 2i 0.007 0.229 0.176
K 2i 0.222 0.279 0.816
K 2i 0.600 0.031 0.316
Lu 2i 0.367 0.264 0.566
Lu 2i 0.735 0.018 0.066
Lu 2i 0.891 0.229 0.432
Lu 2i 0.759 0.482 0.933
Br 2i 0.651 0.370 0.518
Br 2i 0.020 0.123 0.019
Br 2i 0.612 0.121 0.482
Br 2i 0.138 0.375 0.984
Br 2i 0.167 0.407 0.644
Br 2i 0.521 0.158 0.145
Br 2i 0.095 0.093 0.348
Br 2i 0.688 0.343 0.852
Br 2i 0.627 0.405 0.076
Br 2i 0.086 0.151 0.575
Br 2i 0.070 0.075 0.807
Br 2i 0.169 0.342 0.424
Br 2i 0.676 0.315 0.306
Br 2i 0.541 0.097 0.924
Br 2i 0.107 0.435 0.196
Br 2i 0.557 0.171 0.694
K has 7 Br at 3.22–3.70 Å; Lu has 6 Br at 2.64–2.83 Å.
Volume 33.38 Å³/atom. Energy +0.5 meV/atom.
By those neighbours, the K polyhedra share corners and edges with one another and form sheets; the Lu polyhedra share edges with one another and form chains. All the bonds between cations and anions together form a three-dimensional network.

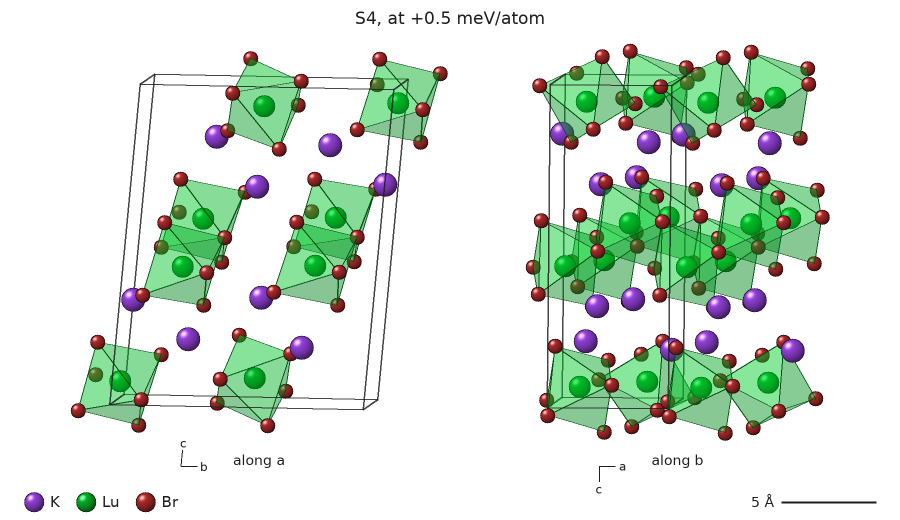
S4, at +0.5 meV/atom, seen along a (left) and along b (right), with its conventional cell outlined. Polyhedra are drawn round Lu, and the bonds of K are left out.

S5, with 12 atoms in the cell that was calculated:
P-1; a 6.713, b 7.569, c 9.229, α 99.1, β 103.3, γ 114.5
K 2i 0.232 0.375 0.135
Lu 2i 0.158 0.895 0.369
Br 2i 0.076 0.884 0.653
Br 2i 0.198 0.467 0.794
Br 2i 0.272 0.953 0.118
Br 2i 0.443 0.730 0.464
K has 7 Br at 3.26–3.70 Å; Lu has 6 Br at 2.65–2.83 Å.
Volume 33.16 Å³/atom. Energy +0.6 meV/atom.
By those neighbours, the K polyhedra share corners and edges with one another and form sheets; the Lu polyhedra share edges with one another and form chains. All the bonds between cations and anions together form a three-dimensional network.

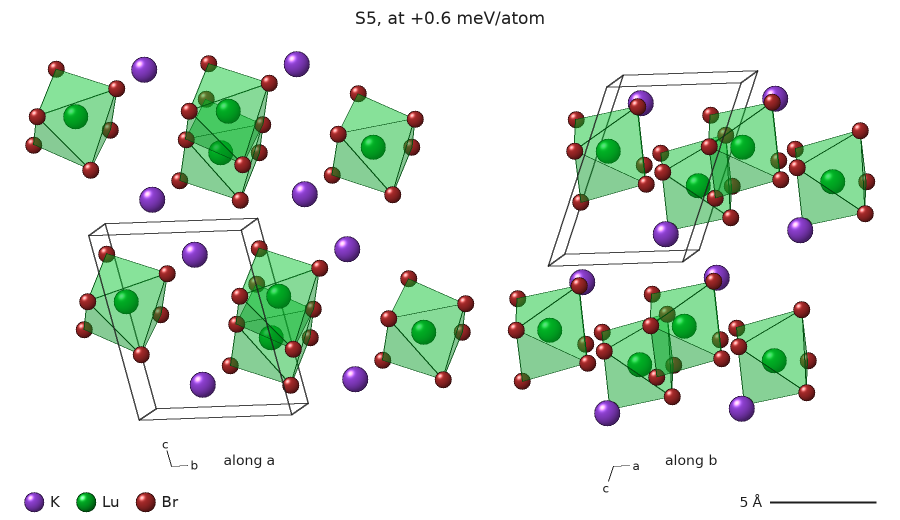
S5, at +0.6 meV/atom, seen along a (left) and along b (right), with its conventional cell outlined. Polyhedra are drawn round Lu, and the bonds of K are left out.

S6, with 24 atoms in the cell that was calculated:
P21/c; a 6.819, b 14.193, c 9.069, α 90.0, β 111.5, γ 90.0
K 4e 0.237 0.275 0.317
Lu 4e 0.715 0.069 0.420
Br 4e 0.536 0.889 0.407
Br 4e 0.414 0.106 0.146
Br 4e 0.982 0.993 0.290
Br 4e 0.134 0.743 0.033
K has 7 Br at 3.25–3.41 Å; Lu has 6 Br at 2.63–2.82 Å.
Volume 34.03 Å³/atom. Energy +2.8 meV/atom.
By those neighbours, the K polyhedra share faces with one another and form chains; the Lu polyhedra share edges with one another and form chains. All the bonds between cations and anions together form a three-dimensional network.

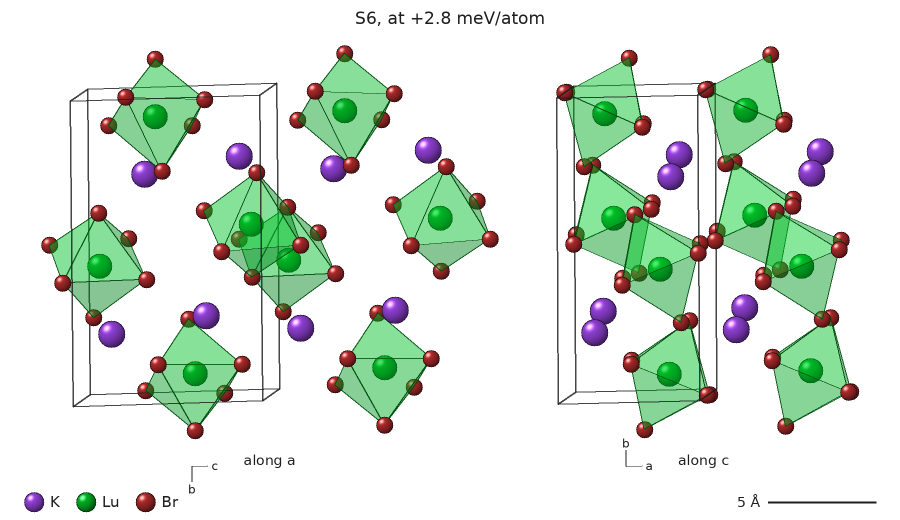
S6, at +2.8 meV/atom, seen along a (left) and along c (right), with its conventional cell outlined. Polyhedra are drawn round Lu, and the bonds of K are left out.

S7, with 24 atoms in the cell that was calculated:
P21/c; a 6.836, b 8.324, c 14.545, α 90.0, β 93.1, γ 90.0
K 4e 0.294 0.166 0.727
Lu 4e 0.747 0.412 0.436
Br 4e 0.428 0.860 0.607
Br 4e 0.090 0.287 0.508
Br 4e 0.587 0.404 0.610
Br 4e 0.858 0.038 0.766
K has 7 Br at 3.24–3.56 Å; Lu has 6 Br at 2.63–2.84 Å.
Volume 34.43 Å³/atom. Energy +5.7 meV/atom.
By those neighbours, the K polyhedra share corners and edges with one another and form sheets; the Lu polyhedra share edges with one another and form chains. All the bonds between cations and anions together form a three-dimensional network.

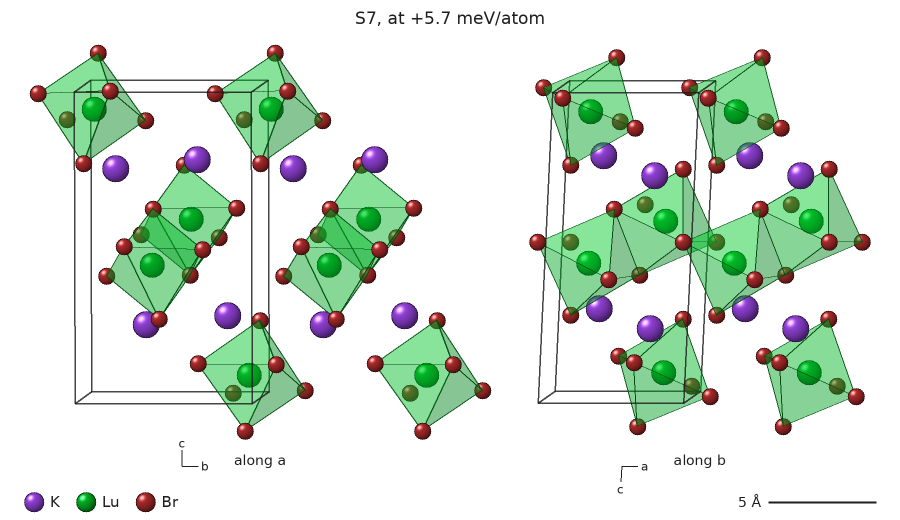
S7, at +5.7 meV/atom, seen along a (left) and along b (right), with its conventional cell outlined. Polyhedra are drawn round Lu, and the bonds of K are left out.

S8, with 36 atoms in the cell that was calculated:
P-1; a 6.846, b 9.309, c 19.562, α 81.5, β 88.6, γ 76.1
K 2i 0.237 0.036 0.423
K 2i 0.410 0.834 0.791
K 2i 0.017 0.491 0.870
Lu 2i 0.775 0.750 0.372
Lu 2i 0.663 0.423 0.700
Lu 2i 0.785 0.905 0.966
Br 2i 0.774 0.679 0.695
Br 2i 0.588 0.757 0.492
Br 2i 0.150 0.633 0.426
Br 2i 0.031 0.259 0.757
Br 2i 0.207 0.963 0.632
Br 2i 0.697 0.472 0.367
Br 2i 0.943 0.862 0.843
Br 2i 0.573 0.140 0.708
Br 2i 0.504 0.463 0.824
Br 2i 0.413 0.049 0.908
Br 2i 0.710 0.635 0.985
Br 2i 0.862 0.189 0.960
K has 5 to 8 Br at 3.18–3.89 Å (uncounted ones from 3.93); Lu has 6 Br at 2.65–2.82 Å.
Volume 33.24 Å³/atom. Energy +6.7 meV/atom.
By those neighbours, the K polyhedra share corners, edges and faces with one another and form sheets; the Lu polyhedra share edges with one another and form chains. All the bonds between cations and anions together form a three-dimensional network.

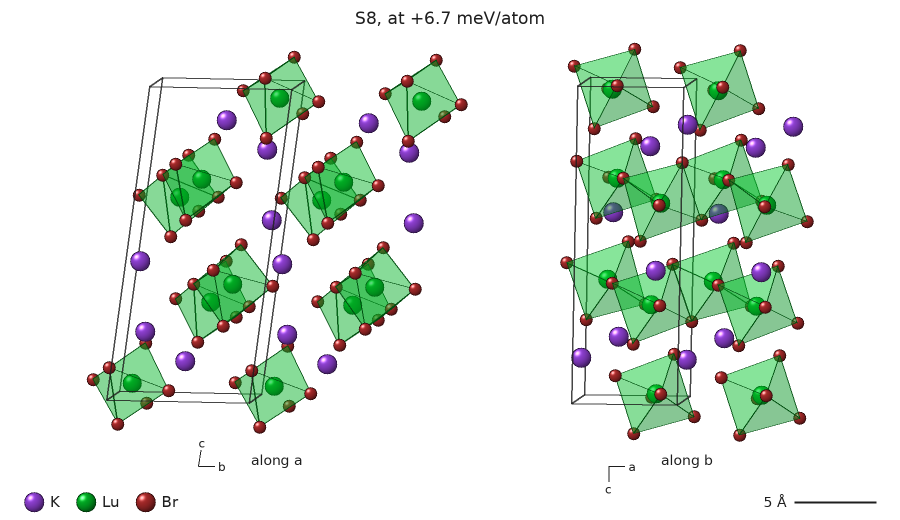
S8, at +6.7 meV/atom, seen along a (left) and along b (right), with its conventional cell outlined. Polyhedra are drawn round Lu, and the bonds of K are left out.

S9, with 24 atoms in the cell that was calculated:
P21/c; a 6.759, b 13.734, c 9.669, α 90.0, β 117.0, γ 90.0
K 4e 0.434 0.319 0.433
Lu 4e 0.168 0.530 0.873
Br 4e 0.113 0.373 0.038
Br 4e 0.832 0.474 0.612
Br 4e 0.475 0.083 0.336
Br 4e 0.244 0.692 0.756
K has 7 Br at 3.25–3.83 Å; Lu has 6 Br at 2.63–2.84 Å.
Volume 33.31 Å³/atom. Energy +8.2 meV/atom.
By those neighbours, the K polyhedra share edges with one another and form sheets; the Lu polyhedra share edges with one another and form chains. All the bonds between cations and anions together form a three-dimensional network.

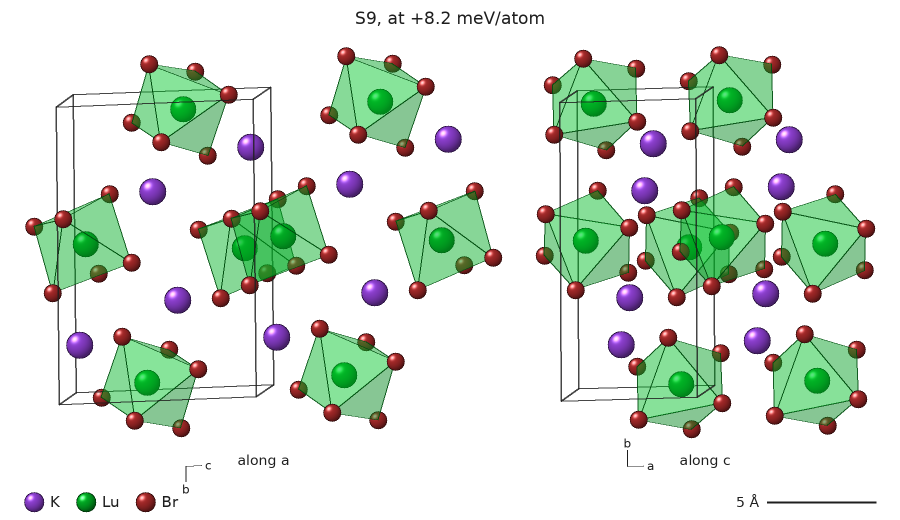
S9, at +8.2 meV/atom, seen along a (left) and along c (right), with its conventional cell outlined. Polyhedra are drawn round Lu, and the bonds of K are left out.

S10, with 36 atoms in the cell that was calculated:
P-1; a 6.698, b 9.252, c 20.251, α 81.0, β 85.4, γ 77.4
K 2i 0.702 0.344 0.793
K 2i 0.307 0.977 0.883
K 2i 0.210 0.675 0.458
Lu 2i 0.962 0.934 0.698
Lu 2i 0.286 0.412 0.962
Lu 2i 0.459 0.263 0.369
Br 2i 0.173 0.363 0.846
Br 2i 0.786 0.971 0.818
Br 2i 0.326 0.792 0.754
Br 2i 0.024 0.693 0.963
Br 2i 0.578 0.167 0.960
Br 2i 0.041 0.206 0.680
Br 2i 0.882 0.646 0.704
Br 2i 0.428 0.422 0.089
Br 2i 0.715 0.692 0.511
Br 2i 0.823 0.114 0.425
Br 2i 0.452 0.468 0.653
Br 2i 0.380 0.975 0.375
K has 7 or 8 Br at 3.27–3.84 Å; Lu has 6 Br at 2.65–2.84 Å.
Volume 33.56 Å³/atom. Energy +8.3 meV/atom.
By those neighbours, the K polyhedra share corners, edges and faces with one another and form a three-dimensional network; the Lu polyhedra share edges with one another and form chains. All the bonds between cations and anions together form a three-dimensional network.

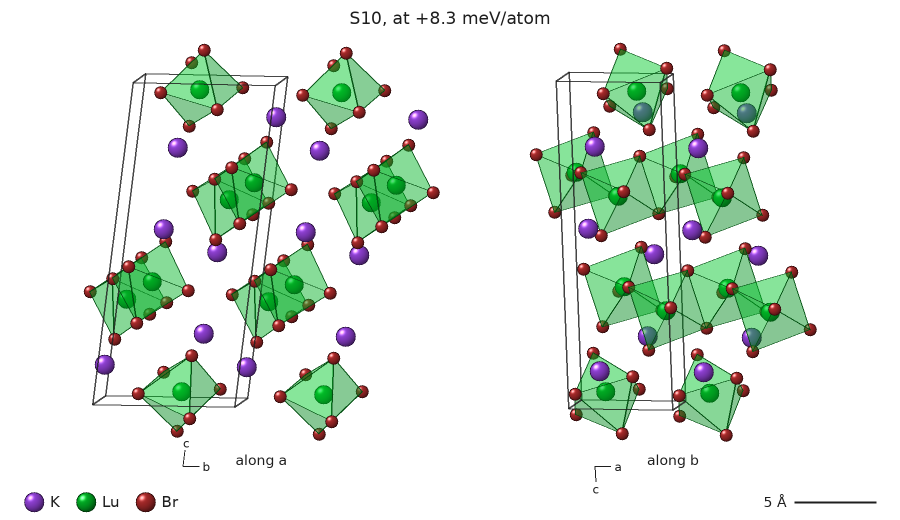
S10, at +8.3 meV/atom, seen along a (left) and along b (right), with its conventional cell outlined. Polyhedra are drawn round Lu, and the bonds of K are left out.

S11, with 24 atoms in the cell that was calculated:
Pbcn; a 7.030, b 17.640, c 6.977, α 90.0, β 90.0, γ 90.0
K 4c 0.500 0.679 0.750
Lu 4c 0.500 0.933 0.750
Br 8d 0.760 0.672 0.124
Br 8d 0.282 0.047 0.925
K has 6 Br at 3.19–3.30 Å; Lu has 6 Br at 2.65–2.81 Å.
Volume 36.05 Å³/atom. Energy +8.5 meV/atom.
By those neighbours, the K polyhedra share corners with one another and form sheets; the Lu polyhedra share edges with one another and form chains. All the bonds between cations and anions together form a three-dimensional network.

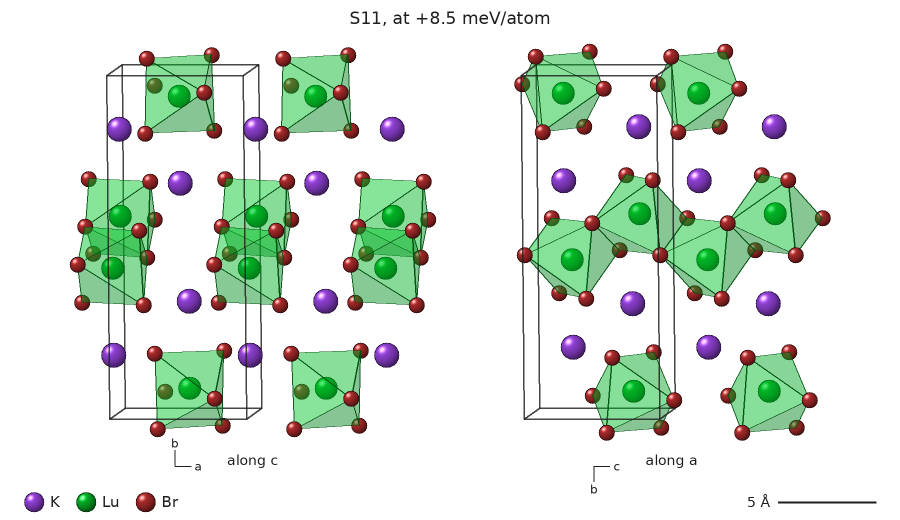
S11, at +8.5 meV/atom, seen along c (left) and along a (right), with its conventional cell outlined. Polyhedra are drawn round Lu, and the bonds of K are left out.

S12, with 24 atoms in the cell that was calculated:
P21; a 6.552, b 18.213, c 7.093, α 90.0, β 110.9, γ 90.0
K 2a 0.141 0.309 0.559
K 2a 0.858 0.196 0.940
Lu 2a 0.032 0.064 0.524
Lu 2a 0.967 0.441 0.975
Br 2a 0.221 0.325 0.137
Br 2a 0.306 0.155 0.794
Br 2a 0.759 0.036 0.736
Br 2a 0.753 0.442 0.245
Br 2a 0.246 0.063 0.255
Br 2a 0.241 0.469 0.763
Br 2a 0.694 0.350 0.706
Br 2a 0.778 0.180 0.362
K has 7 Br at 3.21–3.64 Å; Lu has 6 Br at 2.68–2.82 Å.
Volume 32.95 Å³/atom. Energy +8.8 meV/atom.
By those neighbours, the K polyhedra share corners and edges with one another and form sheets; the Lu polyhedra share edges with one another and form chains. All the bonds between cations and anions together form a three-dimensional network.

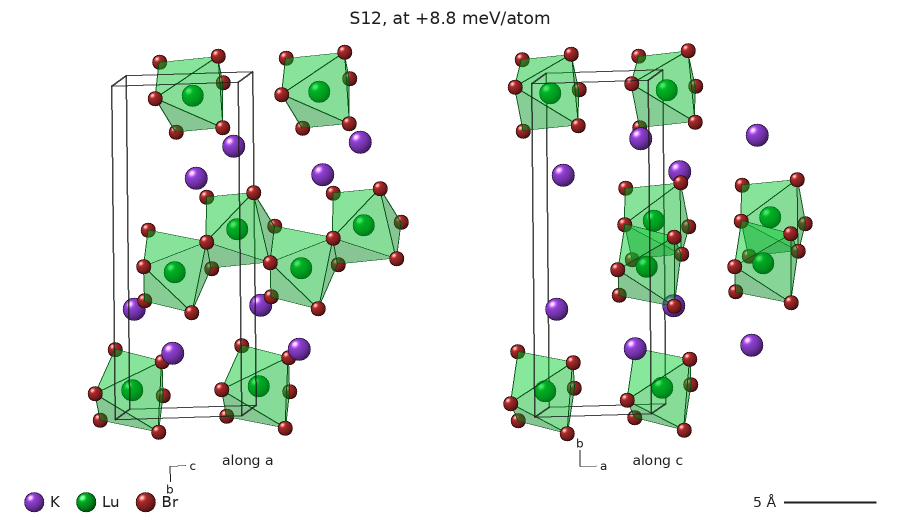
S12, at +8.8 meV/atom, seen along a (left) and along c (right), with its conventional cell outlined. Polyhedra are drawn round Lu, and the bonds of K are left out.

S13, with 48 atoms in the cell that was calculated:
P1; a 6.808, b 7.040, c 34.195, α 93.8, β 90.3, γ 90.1
K 0.395 0.154 0.459
K 0.892 0.360 0.035
K 0.672 0.086 0.283
K 0.171 0.430 0.210
K 0.387 0.704 0.961
K 0.897 0.809 0.532
K 0.225 0.884 0.708
K 0.747 0.918 0.778
Lu 0.787 0.680 0.405
Lu 0.281 0.833 0.089
Lu 0.282 0.559 0.338
Lu 0.780 0.956 0.156
Lu 0.773 0.228 0.908
Lu 0.298 0.281 0.586
Lu 0.271 0.108 0.841
Lu 0.799 0.391 0.655
Br 0.118 0.464 0.409
Br 0.954 0.643 0.114
Br 0.951 0.776 0.334
Br 0.108 0.146 0.131
Br 0.459 0.870 0.380
Br 0.613 0.050 0.085
Br 0.610 0.369 0.363
Br 0.448 0.739 0.160
Br 0.626 0.558 0.469
Br 0.407 0.520 0.049
Br 0.446 0.679 0.274
Br 0.655 0.270 0.197
Br 0.914 0.994 0.446
Br 0.113 0.951 0.025
Br 0.154 0.246 0.297
Br 0.946 0.837 0.220
Br 0.104 0.010 0.911
Br 0.972 0.087 0.611
Br 0.931 0.309 0.835
Br 0.128 0.585 0.632
Br 0.444 0.417 0.883
Br 0.632 0.495 0.584
Br 0.595 0.913 0.867
Br 0.464 0.179 0.657
Br 0.613 0.110 0.972
Br 0.420 0.968 0.545
Br 0.420 0.233 0.776
Br 0.678 0.715 0.693
Br 0.905 0.542 0.947
Br 0.131 0.408 0.523
Br 0.170 0.781 0.801
Br 0.938 0.251 0.720
K has 6 or 7 Br at 3.15–3.75 Å; Lu has 6 Br at 2.64–2.82 Å.
Volume 34.07 Å³/atom. Energy +8.9 meV/atom.
By those neighbours, the K polyhedra share corners and edges with one another and form chains and sheets; the Lu polyhedra share edges with one another and form chains. All the bonds between cations and anions together form a three-dimensional network.

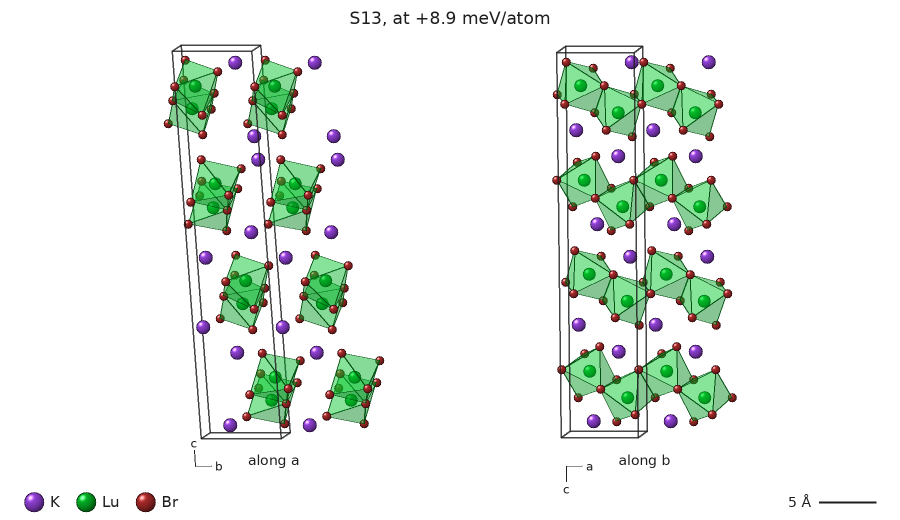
S13, at +8.9 meV/atom, seen along a (left) and along b (right), with its conventional cell outlined. Polyhedra are drawn round Lu, and the bonds of K are left out.

S14, with 48 atoms in the cell that was calculated:
P1; a 6.666, b 7.158, c 34.784, α 95.3, β 95.5, γ 90.0
K 0.516 0.140 0.553
K 0.255 0.628 0.963
K 0.385 0.169 0.717
K 0.924 0.573 0.791
K 0.792 0.036 0.036
K 0.461 0.523 0.446
K 0.633 0.089 0.208
K 0.167 0.495 0.282
Lu 0.190 0.705 0.599
Lu 0.853 0.063 0.911
Lu 0.729 0.607 0.666
Lu 0.323 0.140 0.843
Lu 0.443 0.600 0.089
Lu 0.090 0.958 0.400
Lu 0.980 0.523 0.156
Lu 0.562 0.056 0.333
Br 0.857 0.481 0.593
Br 0.172 0.857 0.885
Br 0.068 0.822 0.672
Br 0.004 0.346 0.869
Br 0.537 0.901 0.628
Br 0.522 0.284 0.914
Br 0.382 0.408 0.638
Br 0.654 0.919 0.840
Br 0.350 0.563 0.535
Br 0.740 0.784 0.950
Br 0.592 0.760 0.730
Br 0.437 0.419 0.804
Br 0.035 0.994 0.566
Br 0.055 0.224 0.974
Br 0.880 0.322 0.703
Br 0.119 0.981 0.780
Br 0.107 0.380 0.085
Br 0.408 0.762 0.371
Br 0.314 0.744 0.160
Br 0.243 0.255 0.361
Br 0.787 0.806 0.115
Br 0.762 0.182 0.406
Br 0.635 0.317 0.130
Br 0.895 0.841 0.327
Br 0.581 0.439 0.025
Br 0.967 0.670 0.433
Br 0.839 0.682 0.219
Br 0.676 0.341 0.296
Br 0.291 0.880 0.049
Br 0.313 0.100 0.464
Br 0.132 0.244 0.195
Br 0.361 0.903 0.269
K has 7 or 8 Br at 3.24–3.91 Å; Lu has 6 Br at 2.63–2.86 Å.
Volume 34.27 Å³/atom. Energy +9.1 meV/atom.
By those neighbours, the K polyhedra share corners and edges with one another and form a three-dimensional network; the Lu polyhedra share edges with one another and form chains. All the bonds between cations and anions together form a three-dimensional network.

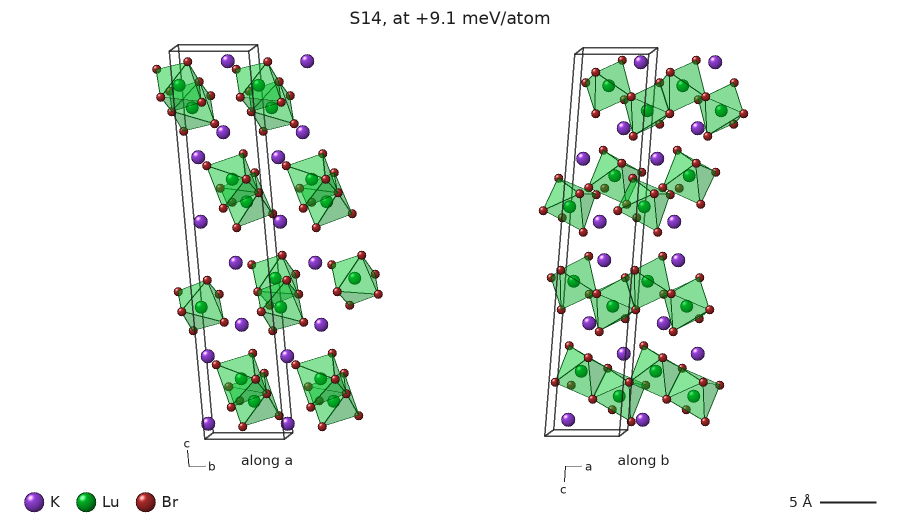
S14, at +9.1 meV/atom, seen along a (left) and along b (right), with its conventional cell outlined. Polyhedra are drawn round Lu, and the bonds of K are left out.

S15, with 48 atoms in the cell that was calculated:
P1; a 6.734, b 7.087, c 33.967, α 86.9, β 89.3, γ 89.4
K 0.562 0.860 0.457
K 0.097 0.650 0.034
K 0.320 0.941 0.284
K 0.824 0.591 0.210
K 0.600 0.301 0.959
K 0.088 0.144 0.536
K 0.831 0.100 0.707
K 0.358 0.382 0.786
Lu 0.192 0.344 0.405
Lu 0.710 0.181 0.088
Lu 0.697 0.470 0.337
Lu 0.211 0.059 0.156
Lu 0.224 0.772 0.906
Lu 0.710 0.559 0.589
Lu 0.729 0.898 0.838
Lu 0.209 0.685 0.654
Br 0.854 0.558 0.410
Br 0.036 0.371 0.113
Br 0.034 0.255 0.333
Br 0.884 0.870 0.130
Br 0.526 0.157 0.379
Br 0.380 0.963 0.084
Br 0.365 0.659 0.364
Br 0.541 0.277 0.160
Br 0.337 0.459 0.471
Br 0.581 0.491 0.047
Br 0.533 0.352 0.273
Br 0.339 0.750 0.196
Br 0.069 0.025 0.442
Br 0.884 0.062 0.023
Br 0.826 0.781 0.298
Br 0.037 0.179 0.220
Br 0.887 0.986 0.911
Br 0.874 0.870 0.626
Br 0.067 0.685 0.834
Br 0.045 0.374 0.618
Br 0.556 0.583 0.879
Br 0.369 0.767 0.578
Br 0.394 0.085 0.864
Br 0.317 0.002 0.685
Br 0.388 0.889 0.971
Br 0.874 0.704 0.523
Br 0.583 0.784 0.772
Br 0.550 0.477 0.665
Br 0.094 0.461 0.946
Br 0.601 0.242 0.559
Br 0.852 0.218 0.801
Br 0.046 0.539 0.720
K has 7 or 8 Br at 3.23–3.92 Å (uncounted ones from 3.93); Lu has 6 Br at 2.63–2.83 Å.
Volume 33.72 Å³/atom. Energy +9.3 meV/atom.
By those neighbours, the K polyhedra share corners and edges with one another and form sheets; the Lu polyhedra share edges with one another and form chains. All the bonds between cations and anions together form a three-dimensional network.

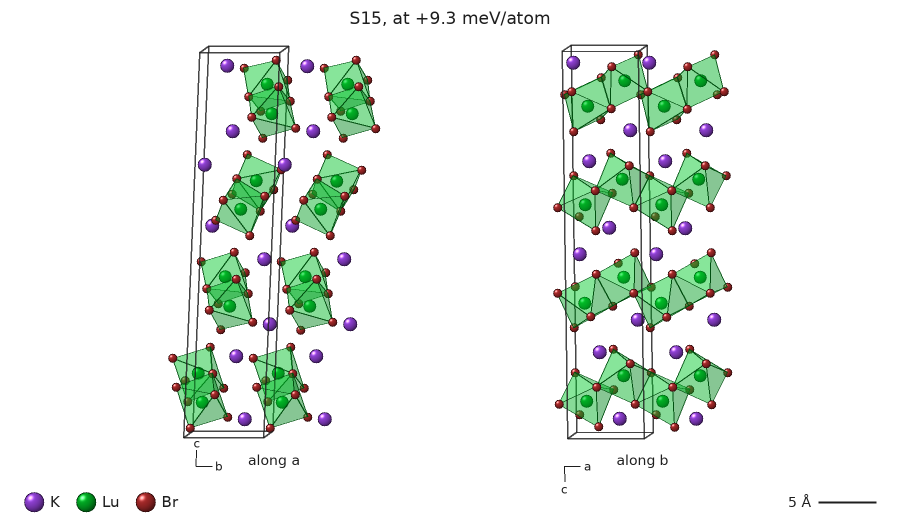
S15, at +9.3 meV/atom, seen along a (left) and along b (right), with its conventional cell outlined. Polyhedra are drawn round Lu, and the bonds of K are left out.

S16, with 24 atoms in the cell that was calculated:
P1; a 7.880, b 10.918, c 11.122, α 118.9, β 99.8, γ 90.2
K 0.571 0.492 0.676
K 0.012 0.174 0.491
K 0.025 0.664 0.509
K 0.558 0.003 0.657
Lu 0.629 0.906 0.973
Lu 0.139 0.390 0.956
Lu 0.444 0.276 0.211
Lu 0.954 0.761 0.193
Br 0.743 0.380 0.405
Br 0.939 0.499 0.164
Br 0.345 0.799 0.772
Br 0.333 0.297 0.757
Br 0.250 0.370 0.410
Br 0.128 0.648 0.973
Br 0.644 0.168 0.002
Br 0.777 0.862 0.403
Br 0.947 0.993 0.159
Br 0.156 0.162 0.993
Br 0.427 0.505 0.174
Br 0.636 0.674 0.008
Br 0.807 0.805 0.763
Br 0.840 0.286 0.762
Br 0.238 0.868 0.394
Br 0.455 0.019 0.194
K has 7 Br at 3.18–3.59 Å; Lu has 6 Br at 2.67–2.81 Å.
Volume 34.22 Å³/atom. Energy +9.7 meV/atom.
By those neighbours, the K polyhedra share edges with one another and form sheets; the Lu polyhedra share edges with one another and form chains. All the bonds between cations and anions together form a three-dimensional network.

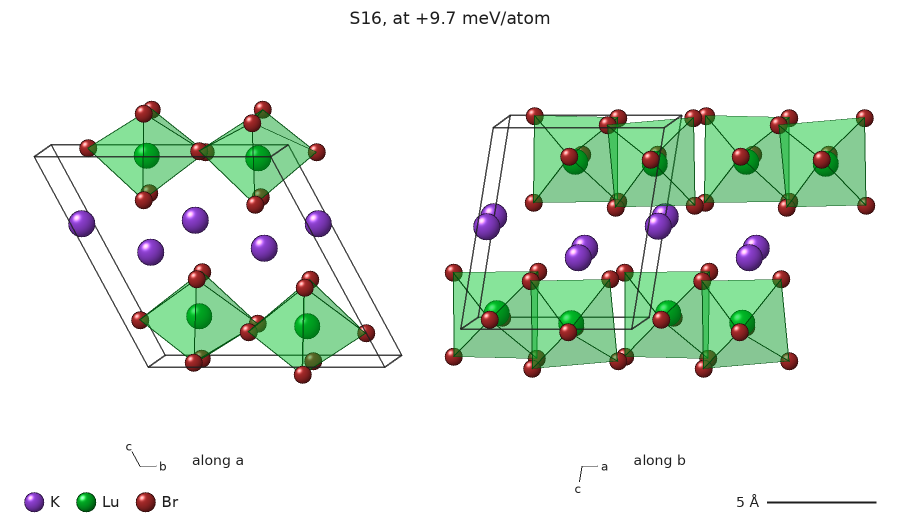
S16, at +9.7 meV/atom, seen along a (left) and along b (right), with its conventional cell outlined. Polyhedra are drawn round Lu, and the bonds of K are left out.

S17, with 48 atoms in the cell that was calculated:
P1; a 7.600, b 9.299, c 24.224, α 89.3, β 84.4, γ 70.5
K 0.479 0.863 0.040
K 0.856 0.145 0.965
K 0.944 0.910 0.804
K 0.326 0.175 0.715
K 0.033 0.923 0.578
K 0.300 0.085 0.427
K 0.007 0.833 0.290
K 0.388 0.098 0.201
Lu 0.187 0.643 0.938
Lu 0.148 0.365 0.067
Lu 0.654 0.688 0.687
Lu 0.608 0.408 0.818
Lu 0.307 0.595 0.439
Lu 0.026 0.413 0.565
Lu 0.725 0.600 0.186
Lu 0.679 0.320 0.317
Br 0.512 0.202 0.067
Br 0.574 0.481 0.930
Br 0.671 0.684 0.800
Br 0.270 0.898 0.923
Br 0.133 0.362 0.955
Br 0.522 0.155 0.834
Br 0.286 0.842 0.693
Br 0.219 0.570 0.827
Br 0.972 0.248 0.819
Br 0.026 0.487 0.677
Br 0.289 0.570 0.552
Br 0.750 0.941 0.689
Br 0.572 0.417 0.707
Br 0.784 0.268 0.569
Br 0.549 0.740 0.436
Br 0.722 0.688 0.575
Br 0.310 0.149 0.569
Br 0.611 0.320 0.430
Br 0.761 0.591 0.298
Br 0.023 0.859 0.436
Br 0.045 0.437 0.453
Br 0.583 0.067 0.315
Br 0.362 0.760 0.186
Br 0.308 0.521 0.328
Br 0.047 0.166 0.312
Br 0.115 0.439 0.178
Br 0.202 0.646 0.050
Br 0.811 0.853 0.171
Br 0.662 0.324 0.204
Br 0.065 0.110 0.082
Br 0.823 0.806 0.938
Br 0.760 0.526 0.075
K has 7 Br at 3.15–3.76 Å; Lu has 6 Br at 2.62–2.84 Å.
Volume 33.46 Å³/atom. Energy +9.8 meV/atom.
By those neighbours, the K polyhedra share corners and edges with one another and form sheets; the Lu polyhedra share edges with one another and form chains. All the bonds between cations and anions together form a three-dimensional network.

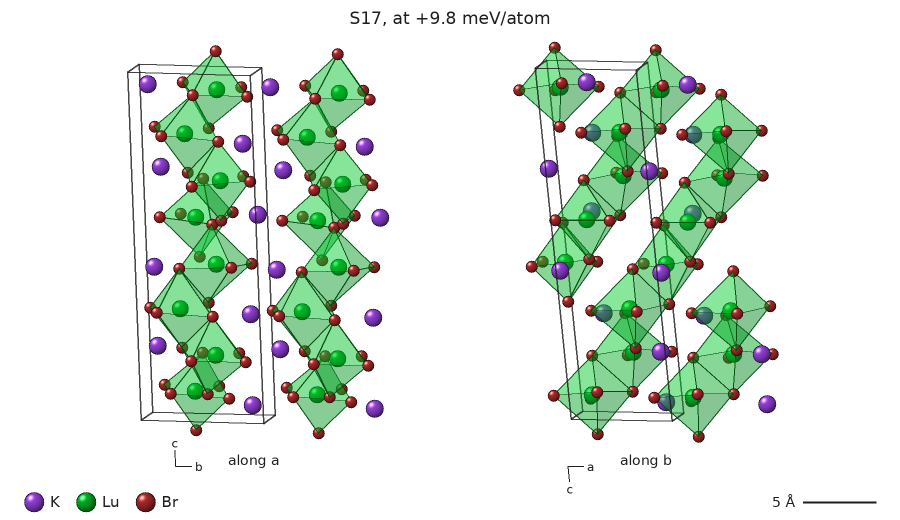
S17, at +9.8 meV/atom, seen along a (left) and along b (right), with its conventional cell outlined. Polyhedra are drawn round Lu, and the bonds of K are left out.

S18, with 48 atoms in the cell that was calculated:
P1; a 6.805, b 14.428, c 16.871, α 90.1, β 91.4, γ 91.2
K 0.381 0.209 0.091
K 0.946 0.735 0.154
K 0.188 0.773 0.408
K 0.036 0.415 0.273
K 0.810 0.226 0.582
K 0.411 0.731 0.658
K 0.671 0.783 0.907
K 0.081 0.274 0.838
Lu 0.759 0.435 0.035
Lu 0.518 0.928 0.213
Lu 0.035 0.062 0.297
Lu 0.734 0.576 0.464
Lu 0.243 0.434 0.541
Lu 0.988 0.934 0.706
Lu 0.503 0.070 0.785
Lu 0.257 0.571 0.954
Br 0.596 0.613 0.042
Br 0.703 0.104 0.209
Br 0.611 0.398 0.176
Br 0.670 0.892 0.073
Br 0.095 0.518 0.102
Br 0.185 0.999 0.148
Br 0.387 0.754 0.233
Br 0.902 0.267 0.020
Br 0.623 0.748 0.487
Br 0.220 0.222 0.270
Br 0.895 0.397 0.454
Br 0.856 0.883 0.299
Br 0.886 0.615 0.323
Br 0.889 0.098 0.434
Br 0.396 0.504 0.396
Br 0.367 0.981 0.359
Br 0.078 0.614 0.548
Br 0.165 0.112 0.698
Br 0.074 0.397 0.676
Br 0.150 0.892 0.571
Br 0.576 0.515 0.607
Br 0.655 0.007 0.641
Br 0.858 0.762 0.732
Br 0.365 0.268 0.514
Br 0.129 0.741 0.976
Br 0.635 0.242 0.762
Br 0.416 0.391 0.954
Br 0.325 0.893 0.795
Br 0.422 0.607 0.819
Br 0.343 0.109 0.922
Br 0.920 0.492 0.891
Br 0.835 0.997 0.851
K has 6 or 7 Br at 3.08–3.56 Å; Lu has 6 Br at 2.59–2.88 Å.
Volume 34.49 Å³/atom. Energy +9.8 meV/atom.
By those neighbours, the K polyhedra share corners, edges and faces with one another and form sheets; the Lu polyhedra share edges with one another and form chains. All the bonds between cations and anions together form a three-dimensional network.

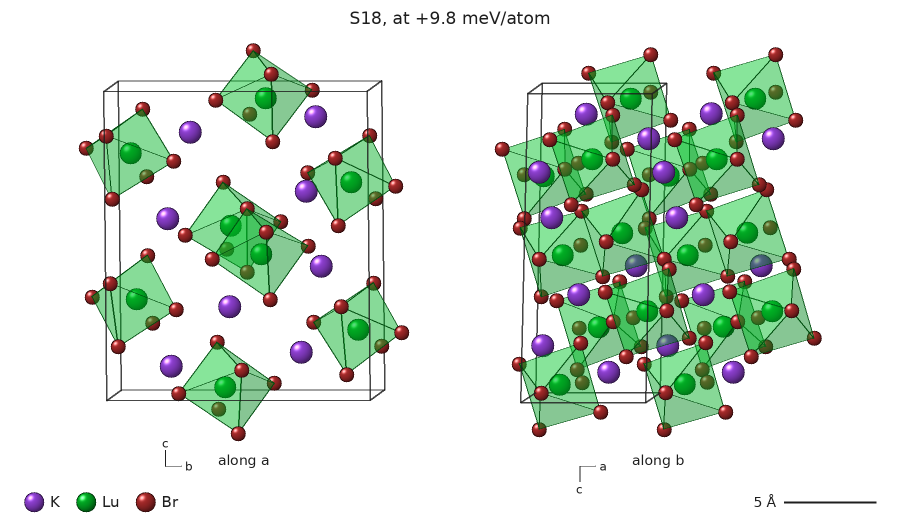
S18, at +9.8 meV/atom, seen along a (left) and along b (right), with its conventional cell outlined. Polyhedra are drawn round Lu, and the bonds of K are left out.

S19, with 24 atoms in the cell that was calculated:
P1; a 6.991, b 9.168, c 13.347, α 88.6, β 80.3, γ 79.9
K 0.824 0.639 0.641
K 0.657 0.878 0.143
K 0.257 0.384 0.320
K 0.425 0.145 0.819
Lu 0.781 0.115 0.437
Lu 0.833 0.401 0.941
Lu 0.249 0.623 0.021
Lu 0.299 0.908 0.525
Br 0.913 0.008 0.616
Br 0.574 0.521 0.115
Br 0.838 0.386 0.469
Br 0.757 0.129 0.962
Br 0.930 0.690 0.923
Br 0.679 0.833 0.422
Br 0.401 0.189 0.539
Br 0.040 0.353 0.756
Br 0.042 0.671 0.206
Br 0.394 0.847 0.707
Br 0.167 0.015 0.345
Br 0.509 0.502 0.847
Br 0.243 0.636 0.492
Br 0.325 0.894 0.999
Br 0.152 0.334 0.039
Br 0.687 0.176 0.255
K has 7 Br at 3.20–3.78 Å; Lu has 6 Br at 2.64–2.84 Å.
Volume 34.59 Å³/atom. Energy +9.9 meV/atom.
By those neighbours, the K polyhedra share corners and edges with one another and form a three-dimensional network; the Lu polyhedra share edges with one another and form chains. All the bonds between cations and anions together form a three-dimensional network.

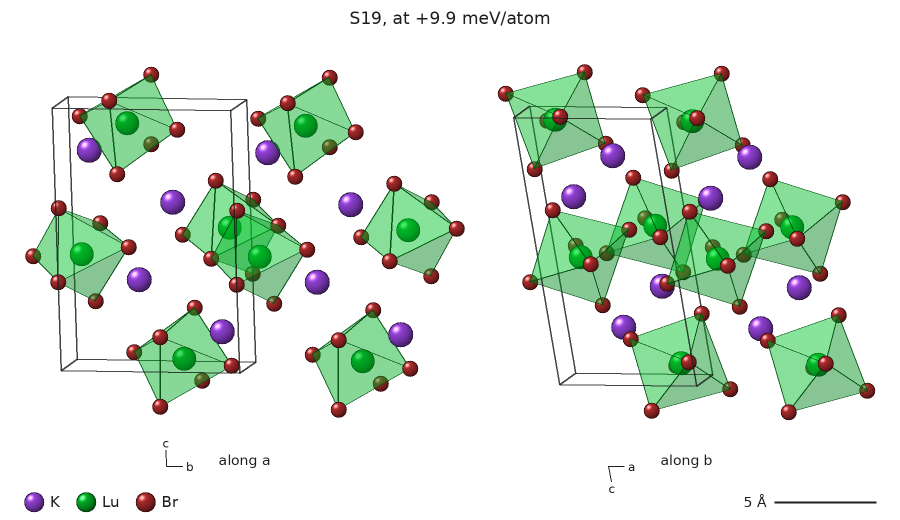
S19, at +9.9 meV/atom, seen along a (left) and along b (right), with its conventional cell outlined. Polyhedra are drawn round Lu, and the bonds of K are left out.

S20, with 48 atoms in the cell that was calculated:
P1; a 6.793, b 9.063, c 28.739, α 88.0, β 88.0, γ 68.6
K 0.760 0.810 0.891
K 0.263 0.700 0.642
K 0.259 0.204 0.621
K 0.765 0.314 0.866
K 0.311 0.993 0.443
K 0.209 0.658 0.138
K 0.211 0.158 0.114
K 0.717 0.284 0.355
Lu 0.297 0.922 0.788
Lu 0.747 0.597 0.537
Lu 0.274 0.408 0.967
Lu 0.733 0.090 0.720
Lu 0.248 0.878 0.283
Lu 0.696 0.563 0.036
Lu 0.331 0.432 0.472
Lu 0.680 0.047 0.216
Br 0.485 0.918 0.698
Br 0.528 0.583 0.946
Br 0.597 0.646 0.805
Br 0.441 0.876 0.553
Br 0.033 0.796 0.749
Br 0.968 0.696 0.997
Br 0.883 0.562 0.624
Br 0.135 0.961 0.873
Br 0.891 0.051 0.633
Br 0.135 0.461 0.881
Br 0.545 0.094 0.809
Br 0.489 0.432 0.562
Br 0.435 0.367 0.702
Br 0.578 0.135 0.948
Br 0.998 0.216 0.757
Br 0.061 0.301 0.516
Br 0.433 0.875 0.194
Br 0.589 0.598 0.447
Br 0.547 0.608 0.301
Br 0.393 0.836 0.053
Br 0.982 0.755 0.244
Br 0.019 0.723 0.496
Br 0.839 0.510 0.121
Br 0.048 0.919 0.366
Br 0.837 0.010 0.129
Br 0.186 0.404 0.391
Br 0.490 0.053 0.305
Br 0.443 0.388 0.056
Br 0.382 0.324 0.196
Br 0.650 0.155 0.463
Br 0.948 0.174 0.251
Br 0.003 0.274 0.005
K has 5 to 7 Br at 3.11–3.49 Å; Lu has 6 Br at 2.60–2.86 Å.
Volume 34.28 Å³/atom. Energy +10.1 meV/atom.
By those neighbours, the K polyhedra share corners, edges and faces with one another and form chains and sheets; the Lu polyhedra share edges with one another and form chains. All the bonds between cations and anions together form a three-dimensional network.

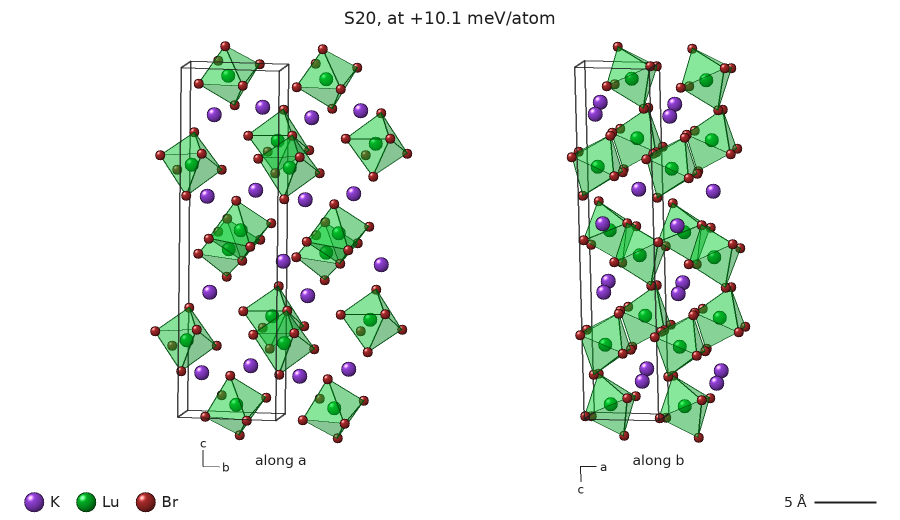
S20, at +10.1 meV/atom, seen along a (left) and along b (right), with its conventional cell outlined. Polyhedra are drawn round Lu, and the bonds of K are left out.

S21, with 24 atoms in the cell that was calculated:
P1; a 7.654, b 9.364, c 12.061, α 90.5, β 94.2, γ 108.8
K 0.835 0.082 0.154
K 0.427 0.866 0.834
K 0.048 0.135 0.655
K 0.309 0.889 0.385
Lu 0.156 0.591 0.104
Lu 0.755 0.364 0.855
Lu 0.724 0.643 0.597
Lu 0.366 0.367 0.351
Br 0.693 0.638 0.824
Br 0.781 0.416 0.080
Br 0.508 0.763 0.098
Br 0.135 0.533 0.879
Br 0.398 0.204 0.841
Br 0.849 0.112 0.883
Br 0.065 0.839 0.125
Br 0.273 0.335 0.126
Br 0.130 0.542 0.328
Br 0.594 0.206 0.341
Br 0.087 0.799 0.616
Br 0.682 0.622 0.369
Br 0.077 0.123 0.391
Br 0.363 0.446 0.574
Br 0.622 0.892 0.594
Br 0.808 0.375 0.631
K has 6 or 7 Br at 3.14–3.49 Å; Lu has 6 Br at 2.65–2.82 Å.
Volume 33.98 Å³/atom. Energy +10.2 meV/atom.

S22, with 36 atoms in the cell that was calculated:
P-1; a 6.707, b 9.211, c 20.351, α 82.1, β 86.9, γ 76.2
K 2i 0.013 0.235 0.443
K 2i 0.430 0.841 0.791
K 2i 0.036 0.483 0.874
Lu 2i 0.710 0.772 0.368
Lu 2i 0.711 0.411 0.709
Lu 2i 0.789 0.901 0.966
Br 2i 0.808 0.677 0.702
Br 2i 0.544 0.780 0.488
Br 2i 0.089 0.616 0.417
Br 2i 0.085 0.256 0.758
Br 2i 0.211 0.956 0.642
Br 2i 0.640 0.486 0.361
Br 2i 0.959 0.855 0.847
Br 2i 0.638 0.126 0.705
Br 2i 0.531 0.457 0.826
Br 2i 0.418 0.047 0.911
Br 2i 0.708 0.631 0.986
Br 2i 0.862 0.190 0.961
K has 6 to 8 Br at 3.19–3.92 Å (uncounted ones from 3.95); Lu has 6 Br at 2.63–2.86 Å.
Volume 33.58 Å³/atom. Energy +11.1 meV/atom.

S23, with 48 atoms in the cell that was calculated:
P1; a 7.621, b 9.333, c 24.097, α 92.5, β 95.2, γ 109.3
K 0.497 0.123 0.956
K 0.871 0.852 0.033
K 0.960 0.114 0.196
K 0.348 0.857 0.278
K 0.098 0.121 0.419
K 0.281 0.118 0.672
K 0.599 0.926 0.537
K 0.388 0.864 0.801
Lu 0.202 0.357 0.061
Lu 0.151 0.615 0.931
Lu 0.678 0.353 0.312
Lu 0.627 0.612 0.180
Lu 0.281 0.432 0.556
Lu 0.059 0.645 0.434
Lu 0.723 0.363 0.812
Lu 0.680 0.648 0.687
Br 0.515 0.774 0.934
Br 0.588 0.521 0.069
Br 0.692 0.340 0.198
Br 0.287 0.106 0.075
Br 0.141 0.633 0.044
Br 0.541 0.862 0.163
Br 0.311 0.196 0.303
Br 0.240 0.449 0.172
Br 0.988 0.772 0.179
Br 0.045 0.552 0.321
Br 0.304 0.476 0.444
Br 0.776 0.102 0.314
Br 0.599 0.623 0.294
Br 0.827 0.801 0.441
Br 0.389 0.186 0.546
Br 0.740 0.387 0.426
Br 0.345 0.891 0.415
Br 0.659 0.604 0.573
Br 0.731 0.362 0.698
Br 0.935 0.242 0.548
Br 0.162 0.684 0.548
Br 0.588 0.901 0.678
Br 0.358 0.210 0.807
Br 0.295 0.473 0.670
Br 0.046 0.784 0.697
Br 0.110 0.524 0.820
Br 0.210 0.338 0.948
Br 0.797 0.115 0.836
Br 0.656 0.642 0.799
Br 0.077 0.871 0.916
Br 0.839 0.194 0.061
Br 0.764 0.460 0.924
K has 6 to 8 Br at 3.12–3.86 Å; Lu has 6 Br at 2.63–2.84 Å.
Volume 33.47 Å³/atom. Energy +11.2 meV/atom.

S24, with 36 atoms in the cell that was calculated:
P1; a 6.761, b 9.215, c 20.253, α 82.3, β 87.7, γ 75.1
K 0.421 0.284 0.765
K 0.169 0.960 0.904
K 0.632 0.036 0.128
K 0.252 0.673 0.212
K 0.191 0.709 0.466
K 0.800 0.355 0.546
Lu 0.952 0.956 0.706
Lu 0.498 0.426 0.968
Lu 0.924 0.598 0.047
Lu 0.010 0.092 0.306
Lu 0.431 0.288 0.373
Lu 0.528 0.779 0.633
Br 0.021 0.862 0.048
Br 0.761 0.971 0.823
Br 0.329 0.818 0.758
Br 0.301 0.439 0.096
Br 0.433 0.152 0.972
Br 0.997 0.237 0.701
Br 0.883 0.673 0.701
Br 0.117 0.581 0.921
Br 0.176 0.047 0.187
Br 0.848 0.315 0.043
Br 0.744 0.643 0.165
Br 0.635 0.237 0.251
Br 0.934 0.821 0.325
Br 0.566 0.710 0.979
Br 0.683 0.425 0.853
Br 0.078 0.381 0.302
Br 0.700 0.737 0.515
Br 0.267 0.336 0.493
Br 0.806 0.141 0.429
Br 0.152 0.940 0.581
Br 0.420 0.521 0.636
Br 0.511 0.558 0.355
Br 0.362 0.000 0.379
Br 0.597 0.068 0.633
K has 5 to 8 Br at 3.13–3.85 Å (uncounted ones from 3.94); Lu has 6 Br at 2.61–2.87 Å.
Volume 33.56 Å³/atom. Energy +11.2 meV/atom.

S25, with 36 atoms in the cell that was calculated:
P1; a 6.562, b 7.048, c 27.758, α 91.4, β 91.3, γ 110.3
K 0.598 0.769 0.205
K 0.305 0.146 0.134
K 0.364 0.697 0.537
K 0.639 0.305 0.463
K 0.693 0.853 0.866
K 0.402 0.230 0.795
Lu 0.504 0.752 0.041
Lu 0.434 0.191 0.295
Lu 0.446 0.703 0.375
Lu 0.557 0.299 0.624
Lu 0.568 0.810 0.705
Lu 0.491 0.245 0.959
Br 0.248 0.573 0.113
Br 0.156 0.915 0.234
Br 0.708 0.977 0.312
Br 0.731 0.493 0.036
Br 0.218 0.461 0.296
Br 0.242 0.981 0.026
Br 0.677 0.348 0.219
Br 0.766 0.011 0.108
Br 0.185 0.445 0.436
Br 0.291 0.125 0.549
Br 0.771 0.028 0.626
Br 0.716 0.484 0.357
Br 0.287 0.517 0.642
Br 0.231 0.974 0.374
Br 0.818 0.556 0.564
Br 0.712 0.877 0.451
Br 0.324 0.652 0.780
Br 0.232 0.987 0.891
Br 0.753 0.016 0.974
Br 0.784 0.540 0.704
Br 0.264 0.503 0.965
Br 0.294 0.025 0.688
Br 0.749 0.425 0.888
Br 0.845 0.086 0.766
K has 6 or 7 Br at 3.16–3.76 Å; Lu has 6 Br at 2.68–2.81 Å.
Volume 33.42 Å³/atom. Energy +11.4 meV/atom.

S26, with 48 atoms in the cell that was calculated:
P1; a 9.107, b 13.185, c 15.963, α 108.4, β 99.0, γ 107.5
K 0.368 0.283 0.883
K 0.292 0.343 0.384
K 0.023 0.582 0.324
K 0.603 0.020 0.846
K 0.884 0.792 0.896
K 0.565 0.755 0.524
K 0.546 0.078 0.336
K 0.101 0.512 0.839
Lu 0.989 0.299 0.039
Lu 0.357 0.014 0.548
Lu 0.426 0.567 0.168
Lu 0.067 0.875 0.687
Lu 0.496 0.801 0.045
Lu 0.866 0.512 0.544
Lu 0.928 0.073 0.181
Lu 0.565 0.374 0.681
Br 0.724 0.590 0.204
Br 0.341 0.859 0.634
Br 0.188 0.767 0.004
Br 0.140 0.517 0.505
Br 0.242 0.007 0.858
Br 0.097 0.533 0.109
Br 0.187 0.866 0.383
Br 0.931 0.068 0.002
Br 0.796 0.880 0.727
Br 0.678 0.373 0.378
Br 0.096 0.036 0.613
Br 0.313 0.331 0.092
Br 0.379 0.568 0.330
Br 0.513 0.775 0.874
Br 0.546 0.185 0.725
Br 0.980 0.303 0.215
Br 0.891 0.708 0.507
Br 0.836 0.353 0.623
Br 0.682 0.270 0.003
Br 0.632 0.005 0.516
Br 0.746 0.513 0.850
Br 0.923 0.116 0.352
Br 0.387 0.203 0.504
Br 0.436 0.567 0.994
Br 0.294 0.380 0.716
Br 0.484 0.798 0.218
Br 0.591 0.532 0.600
Br 0.822 0.837 0.104
Br 0.236 0.105 0.215
Br 0.997 0.263 0.866
Br 0.042 0.679 0.723
Br 0.599 0.036 0.121
K has 6 to 8 Br at 3.09–3.61 Å; Lu has 6 Br at 2.59–2.86 Å.
Volume 34.70 Å³/atom. Energy +11.5 meV/atom.

S27, with 48 atoms in the cell that was calculated:
P1; a 6.678, b 14.567, c 17.728, α 72.9, β 86.3, γ 76.8
K 0.678 0.649 0.695
K 0.073 0.635 0.172
K 0.976 0.772 0.839
K 0.708 0.272 0.335
K 0.598 0.125 0.677
K 0.286 0.139 0.188
K 0.013 0.288 0.809
K 0.488 0.769 0.313
Lu 0.950 0.888 0.568
Lu 0.337 0.911 0.059
Lu 0.416 0.996 0.439
Lu 0.311 0.495 0.940
Lu 0.764 0.415 0.566
Lu 0.834 0.397 0.077
Lu 0.226 0.516 0.432
Lu 0.797 0.018 0.928
Br 0.669 0.811 0.513
Br 0.047 0.832 0.012
Br 0.699 0.075 0.492
Br 0.939 0.580 0.996
Br 0.173 0.721 0.651
Br 0.555 0.734 0.136
Br 0.221 0.178 0.362
Br 0.443 0.658 0.867
Br 0.447 0.502 0.084
Br 0.211 0.001 0.581
Br 0.011 0.000 0.800
Br 0.137 0.893 0.422
Br 0.617 0.975 0.309
Br 0.536 0.903 0.915
Br 0.977 0.416 0.205
Br 0.694 0.891 0.692
Br 0.476 0.333 0.520
Br 0.208 0.315 0.023
Br 0.508 0.595 0.482
Br 0.609 0.020 0.072
Br 0.999 0.240 0.638
Br 0.762 0.222 0.160
Br 0.008 0.688 0.346
Br 0.556 0.186 0.846
Br 0.086 0.095 0.976
Br 0.036 0.526 0.575
Br 0.691 0.378 0.937
Br 0.951 0.408 0.422
Br 0.434 0.494 0.304
Br 0.111 0.498 0.814
Br 0.143 0.934 0.189
Br 0.598 0.436 0.701
K has 6 to 8 Br at 3.14–3.80 Å; Lu has 6 Br at 2.62–2.87 Å.
Volume 33.44 Å³/atom. Energy +11.5 meV/atom.

S28, with 48 atoms in the cell that was calculated:
P1; a 7.676, b 14.527, c 14.698, α 76.5, β 87.2, γ 85.9
K 0.457 0.100 0.217
K 0.217 0.597 0.472
K 0.975 0.864 0.976
K 0.740 0.349 0.246
K 0.248 0.648 0.741
K 0.011 0.133 0.011
K 0.769 0.401 0.515
K 0.529 0.897 0.770
Lu 0.101 0.869 0.246
Lu 0.358 0.879 0.488
Lu 0.607 0.626 0.990
Lu 0.848 0.622 0.242
Lu 0.137 0.376 0.744
Lu 0.378 0.372 0.997
Lu 0.628 0.118 0.498
Lu 0.885 0.128 0.741
Br 0.562 0.763 0.610
Br 0.877 0.741 0.361
Br 0.629 0.742 0.114
Br 0.298 0.961 0.103
Br 0.394 0.783 0.346
Br 0.573 0.535 0.335
Br 0.328 0.736 0.915
Br 0.135 0.719 0.158
Br 0.053 0.479 0.339
Br 0.391 0.499 0.108
Br 0.103 0.469 0.890
Br 0.825 0.725 0.861
Br 0.882 0.529 0.096
Br 0.161 0.273 0.126
Br 0.933 0.519 0.647
Br 0.594 0.498 0.879
Br 0.657 0.262 0.072
Br 0.850 0.279 0.828
Br 0.592 0.215 0.640
Br 0.413 0.462 0.652
Br 0.356 0.256 0.873
Br 0.687 0.037 0.884
Br 0.424 0.235 0.376
Br 0.108 0.256 0.626
Br 0.166 0.035 0.828
Br 0.334 0.022 0.583
Br 0.136 0.997 0.353
Br 0.905 0.208 0.423
Br 0.850 0.000 0.633
Br 0.081 0.789 0.564
Br 0.820 0.962 0.158
Br 0.652 0.976 0.404
K has 7 or 8 Br at 3.17–3.71 Å; Lu has 6 Br at 2.64–2.84 Å.
Volume 33.10 Å³/atom. Energy +11.7 meV/atom.

S29, with 48 atoms in the cell that was calculated:
P1; a 9.086, b 13.282, c 14.443, α 89.1, β 89.9, γ 72.6
K 0.687 0.412 0.755
K 0.597 0.613 0.287
K 0.098 0.616 0.234
K 0.846 0.092 0.934
K 0.220 0.853 0.777
K 0.095 0.126 0.280
K 0.592 0.118 0.243
K 0.702 0.860 0.715
Lu 0.838 0.144 0.566
Lu 0.459 0.853 0.082
Lu 0.835 0.652 0.939
Lu 0.454 0.355 0.445
Lu 0.325 0.640 0.571
Lu 0.966 0.365 0.070
Lu 0.338 0.147 0.934
Lu 0.961 0.860 0.428
Br 0.756 0.241 0.393
Br 0.536 0.775 0.903
Br 0.966 0.285 0.618
Br 0.339 0.700 0.115
Br 0.099 0.011 0.486
Br 0.200 0.992 0.003
Br 0.423 0.930 0.251
Br 0.889 0.036 0.727
Br 0.334 0.203 0.403
Br 0.379 0.050 0.774
Br 0.544 0.258 0.617
Br 0.757 0.731 0.120
Br 0.932 0.938 0.256
Br 0.945 0.815 0.908
Br 0.193 0.487 0.514
Br 0.101 0.518 0.013
Br 0.256 0.730 0.390
Br 0.041 0.271 0.894
Br 0.450 0.795 0.598
Br 0.831 0.218 0.118
Br 0.595 0.507 0.504
Br 0.704 0.492 0.991
Br 0.932 0.433 0.243
Br 0.348 0.582 0.747
Br 0.427 0.432 0.271
Br 0.861 0.593 0.766
Br 0.031 0.769 0.606
Br 0.261 0.237 0.112
Br 0.834 0.710 0.392
Br 0.507 0.273 0.898
Br 0.698 0.991 0.501
Br 0.587 0.013 0.030
K has 7 or 8 Br at 3.09–3.83 Å (uncounted ones from 3.93); Lu has 6 Br at 2.60–2.88 Å.
Volume 34.65 Å³/atom. Energy +11.9 meV/atom.

